# Powder patterns and thermal motion: TbPrHf2F14, polymorph S42

DFT here is VASP in r²SCAN+rVV10.

The nominal charges in TbPrHf2F14 are Tb +3, Pr +3, Hf +4 and F -1.

The phonons here are calculated in the learned interatomic potential that was used for the structure search.

A powder pattern is how a laboratory would recognise the phase. The lines' places follow from the cell by Bragg's law, λ = 2d sin θ, and their strengths from the structure factor F = Σ f·exp(−2π² g·U·g)·exp(2πi g·r), summed over the atoms. Here g is the reciprocal vector of length 1/d, r an atom's place, U its tensor of mean square displacements, and f its scattering strength. For X-rays f starts at the atomic number and falls with sin θ/λ, and for neutrons it's a fixed length, which doesn't grow with the atomic number. Both come from standard tables for neutral, natural atoms. The wavelength is set to λ = 1.5406 Å (copper Kα₁) throughout.

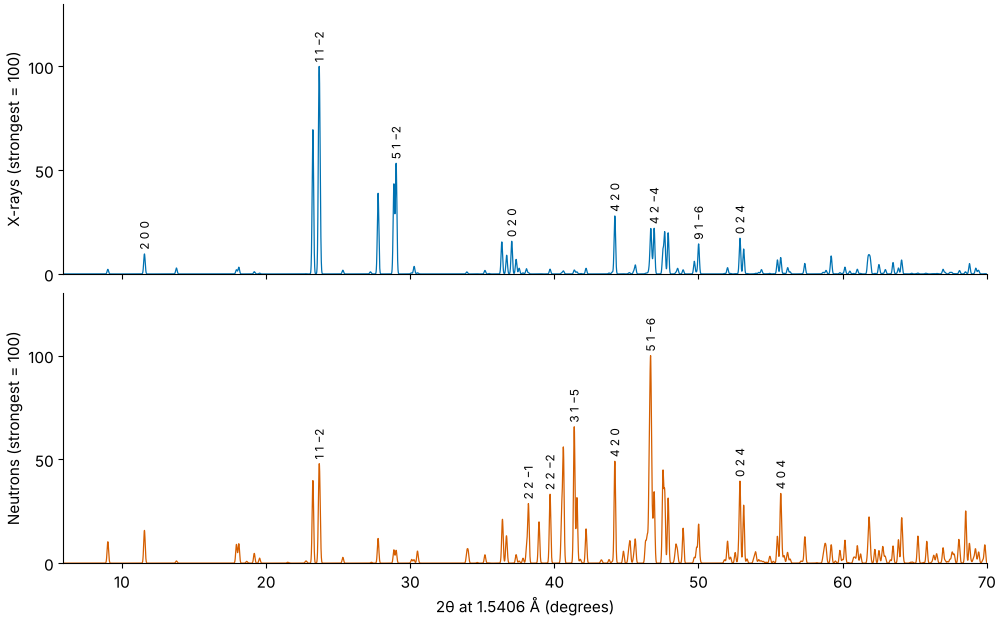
The calculated powder pattern of S42, for X-rays (top) and neutrons (bottom). Lines are given a full width of 0.12°, and some strong peaks are labelled, in the conventional cell of S42, by the reflection that adds the most at their top.

## Polymorph S42

DFT's static cell, in C2, has a = 19.929, b = 4.698 and c = 12.812 Å, with α = 90.0°, β = 129.8° and γ = 90.0°. The thermal strain comes from the learned potential's phonons in twelve strained cells. To first order it is the elastic compliance times Σ E·γ/V, where E is a mode's energy with its zero-point part, γ its Grüneisen tensor and V the volume. At 300 K that gives −0.26%, 3.22% and 0.21% along a, b and c. The cell then has a = 19.877, b = 4.850 and c = 12.839 Å, with α = 90.0°, β = 129.7° and γ = 90.0°, which is 3.3% larger in volume. The fractional coordinates are left as DFT's.

### Thermal motion

An atom of mass m has U = Σ E·e·e*/(m·ω²), averaged over the mesh's wave vectors and summed over the branches, where E is a mode's energy with its zero-point part and e the atom's part of its eigenvector. These come from the learned potential's harmonic phonons, on a mesh of 12×6×6. A finite mesh misses a little of the longest waves' motion. At 300 K the distinct sites have the following, in Å², with B = 8π²U for the mean.

| Element and Wyckoff letter | x | y | z | Least U | Middle | Greatest | Mean U | B |
| --- | --- | --- | --- | --- | --- | --- | --- | --- |
| F c | 0.6522 | 0.0634 | 0.4722 | 0.0083 | 0.0137 | 0.0209 | 0.0143 | 1.13 |
| F c | 0.3629 | 0.4991 | 0.6463 | 0.0071 | 0.0139 | 0.0333 | 0.0181 | 1.43 |
| F c | 0.5098 | 0.6846 | 0.9088 | 0.0079 | 0.0141 | 0.0205 | 0.0141 | 1.12 |
| F c | 0.4954 | 0.2358 | 0.5945 | 0.0078 | 0.0144 | 0.0185 | 0.0136 | 1.07 |
| F c | 0.4847 | 0.7234 | 0.6700 | 0.0088 | 0.0138 | 0.0203 | 0.0143 | 1.13 |
| F c | 0.6543 | 0.2430 | 0.6626 | 0.0068 | 0.0133 | 0.0175 | 0.0125 | 0.99 |
| F c | 0.4103 | 0.7281 | 0.4125 | 0.0075 | 0.0182 | 0.0199 | 0.0152 | 1.20 |
| F c | 0.7409 | 0.5789 | 0.6190 | 0.0073 | 0.0166 | 0.0227 | 0.0155 | 1.23 |
| F c | 0.1587 | 0.1832 | 0.1611 | 0.0072 | 0.0140 | 0.0208 | 0.0140 | 1.10 |
| F c | 0.6455 | 0.4107 | 0.8568 | 0.0071 | 0.0142 | 0.0280 | 0.0164 | 1.30 |
| F c | 0.3468 | 0.8652 | 0.0389 | 0.0079 | 0.0142 | 0.0173 | 0.0131 | 1.04 |
| F c | 0.4777 | 0.2085 | 0.1721 | 0.0089 | 0.0154 | 0.0236 | 0.0160 | 1.26 |
| F c | 0.0908 | 0.7010 | 0.0776 | 0.0075 | 0.0220 | 0.0237 | 0.0178 | 1.40 |
| F c | 0.2486 | 0.8589 | 0.1249 | 0.0074 | 0.0147 | 0.0210 | 0.0144 | 1.13 |
| Pr c | 0.6100 | 0.9671 | 0.2543 | 0.0057 | 0.0074 | 0.0116 | 0.0082 | 0.65 |
| Tb c | 0.6101 | 0.9748 | 0.7533 | 0.0055 | 0.0074 | 0.0102 | 0.0077 | 0.61 |
| Hf c | 0.3850 | 0.4579 | 0.5061 | 0.0051 | 0.0061 | 0.0094 | 0.0069 | 0.54 |
| Hf c | 0.3787 | 0.4722 | 0.0079 | 0.0053 | 0.0065 | 0.0088 | 0.0069 | 0.54 |

| T (K) | Mean U of F | Mean U of Pr | Mean U of Tb | Mean U of Hf |
| --- | --- | --- | --- | --- |
| 0 | 0.0041 | 0.0012 | 0.0011 | 0.0009 |
| 100 | 0.0064 | 0.0030 | 0.0028 | 0.0025 |
| 200 | 0.0105 | 0.0056 | 0.0052 | 0.0046 |
| 300 | 0.0149 | 0.0082 | 0.0077 | 0.0069 |
| 400 | 0.0195 | 0.0109 | 0.0102 | 0.0091 |
| 600 | 0.0289 | 0.0163 | 0.0153 | 0.0136 |
| 900 | 0.0430 | 0.0244 | 0.0229 | 0.0204 |

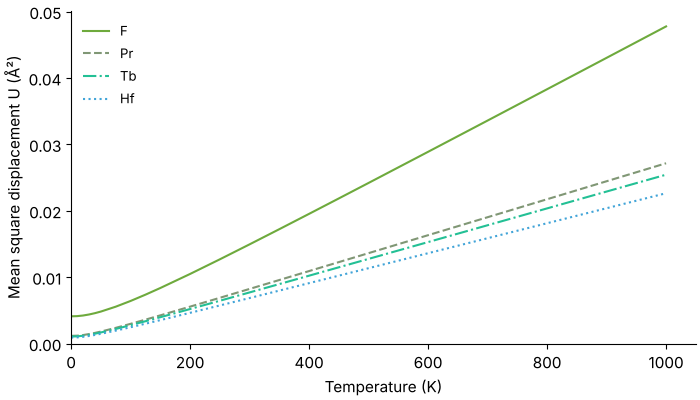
The harmonic mean square displacement along one direction in S42, averaged over directions and over each element's atoms. What remains at 0 K is zero-point motion.

### The strongest X-ray line, worked through

For 1 1 −2, d = 3.7561 Å, so 2θ = 23.67° and sin θ/λ = 0.1331 per Å. Each element's sum is over its atoms in the calculated cell of 36, and holds their phases and thermal factors.

| Element | f (electrons) | Sum, real part | Imaginary part |
| --- | --- | --- | --- |
| F | 7.83 | −0.583 | 0.346 |
| Pr | 52.06 | 1.553 | −0.325 |
| Tb | 58.45 | 1.554 | −0.248 |
| Hf | 65.48 | 2.601 | −0.584 |

Adding f times each sum gives |F| = 344.1 electrons. The line's strength is |F|² times the number of equivalent reflections, 4, times the Lorentz and polarisation factor (1 + cos²2θ)/(sin²θ·cos θ) = 44.7. Neutrons have the same form without the factor 1 + cos²2θ.

### Lines

From 2θ = 3.1° to 70°, 180 distinct reflections reach 1% of the strongest for X-rays or for neutrons. These are the 150 strongest. Reflections that overlap are listed apart.

| h k l | d (Å) | 2θ (°) | Equivalents | X-ray F (electrons) | X-ray strength (strongest = 100) | Neutron F (fm) | Neutron strength (strongest = 100) |
| --- | --- | --- | --- | --- | --- | --- | --- |
| 2 0 −1 | 9.7883 | 9.03 | 2 | 31.6 | 3.0 | 11.1 | 15.2 |
| 2 0 0 | 7.6454 | 11.57 | 2 | 84.6 | 13.1 | 17.5 | 23.3 |
| 2 0 −2 | 6.4192 | 13.78 | 2 | 55.1 | 3.9 | 5.4 | 1.6 |
| 0 0 2 | 4.9384 | 17.95 | 2 | 60.4 | 2.7 | 20.4 | 13.3 |
| 4 0 −2 | 4.8942 | 18.11 | 2 | 77.5 | 4.4 | 21.0 | 13.8 |
| 1 1 0 | 4.6227 | 19.18 | 4 | 33.5 | 1.5 | 11.1 | 6.9 |
| 1 1 −1 | 4.5367 | 19.55 | 4 | 20.8 | 0.5 | 8.1 | 3.6 |
| 4 0 0 | 3.8227 | 23.25 | 2 | 464.3 | 94.5 | 55.2 | 58.7 |
| 1 1 −2 | 3.7561 | 23.67 | 4 | 344.1 | 100.0 | 35.8 | 47.7 |
| 3 1 −2 | 3.7463 | 23.73 | 4 | 272.0 | 62.1 | 31.9 | 37.6 |
| 3 1 0 | 3.5134 | 25.33 | 4 | 57.7 | 2.4 | 11.2 | 4.1 |
| 4 0 −4 | 3.2096 | 27.77 | 2 | 417.3 | 52.5 | 33.5 | 15.4 |
| 3 1 −3 | 3.2088 | 27.78 | 4 | 25.4 | 0.4 | 8.9 | 2.2 |
| 1 1 2 | 3.0902 | 28.87 | 4 | 324.4 | 58.4 | 19.2 | 9.4 |
| 5 1 −2 | 3.0738 | 29.03 | 4 | 362.2 | 72.0 | 19.0 | 9.1 |
| 1 1 −3 | 2.9660 | 30.11 | 4 | 16.8 | 0.1 | 10.2 | 2.5 |
| 6 0 −4 | 2.9498 | 30.28 | 2 | 135.5 | 4.6 | 7.3 | 0.6 |
| 3 1 1 | 2.9280 | 30.51 | 4 | 39.2 | 0.8 | 19.3 | 8.6 |
| 3 1 −4 | 2.6398 | 33.93 | 4 | 58.0 | 1.3 | 20.0 | 7.6 |
| 5 1 −4 | 2.6330 | 34.02 | 4 | 8.8 | 0.0 | 20.5 | 7.8 |
| 6 0 0 | 2.5485 | 35.19 | 2 | 112.5 | 2.3 | 26.0 | 5.9 |
| 0 0 4 | 2.4692 | 36.35 | 2 | 346.3 | 20.2 | 20.0 | 3.3 |
| 1 1 3 | 2.4660 | 36.40 | 4 | 59.9 | 1.2 | 41.9 | 29.0 |
| 7 1 −3 | 2.4494 | 36.66 | 4 | 54.0 | 1.0 | 24.0 | 9.4 |
| 8 0 −4 | 2.4471 | 36.70 | 2 | 264.4 | 11.5 | 37.4 | 11.4 |
| 0 2 0 | 2.4248 | 37.04 | 2 | 363.9 | 21.4 | 2.0 | 0.0 |
| 3 1 2 | 2.4058 | 37.35 | 4 | 173.4 | 9.6 | 19.6 | 6.0 |
| 7 1 −2 | 2.3929 | 37.56 | 4 | 109.2 | 3.7 | 9.8 | 1.5 |
| 4 0 2 | 2.3761 | 37.83 | 2 | 54.1 | 0.5 | 17.9 | 2.5 |
| 7 1 −4 | 2.3623 | 38.06 | 4 | 103.6 | 3.3 | 10.7 | 1.7 |
| 8 0 −2 | 2.3612 | 38.08 | 2 | 32.2 | 0.2 | 36.3 | 10.0 |
| 0 2 1 | 2.3549 | 38.19 | 4 | 11.0 | 0.0 | 25.2 | 9.6 |
| 2 2 −1 | 2.3536 | 38.21 | 4 | 49.6 | 0.7 | 46.5 | 32.7 |
| 2 2 0 | 2.3113 | 38.93 | 4 | 5.0 | 0.0 | 44.8 | 29.4 |
| 5 1 −5 | 2.2692 | 39.69 | 4 | 27.4 | 0.2 | 14.9 | 3.2 |
| 2 2 −2 | 2.2684 | 39.70 | 4 | 102.7 | 2.9 | 57.1 | 46.1 |
| 5 1 1 | 2.2250 | 40.51 | 4 | 52.8 | 0.7 | 51.5 | 36.2 |
| 7 1 −1 | 2.2188 | 40.63 | 4 | 86.6 | 2.0 | 76.7 | 79.9 |
| 3 1 −5 | 2.1802 | 41.38 | 4 | 97.1 | 2.4 | 85.7 | 96.4 |
| 7 1 −5 | 2.1707 | 41.57 | 4 | 66.8 | 1.1 | 58.8 | 44.9 |
| 2 2 1 | 2.1599 | 41.79 | 4 | 25.1 | 0.2 | 13.4 | 2.3 |
| 6 0 −6 | 2.1397 | 42.20 | 2 | 174.8 | 3.7 | 62.0 | 24.4 |
| 4 0 −6 | 2.0655 | 43.79 | 2 | 73.5 | 0.6 | 20.6 | 2.5 |
| 4 2 0 | 2.0476 | 44.20 | 4 | 417.3 | 38.0 | 78.7 | 72.5 |
| 1 1 4 | 2.0217 | 44.79 | 4 | 21.5 | 0.1 | 27.3 | 8.5 |
| 9 1 −4 | 2.0065 | 45.15 | 4 | 29.9 | 0.2 | 25.7 | 7.5 |
| 3 1 3 | 2.0023 | 45.25 | 4 | 36.4 | 0.3 | 35.8 | 14.4 |
| 7 1 0 | 1.9917 | 45.51 | 4 | 87.3 | 1.6 | 18.8 | 3.9 |
| 9 1 −3 | 1.9890 | 45.57 | 4 | 30.6 | 0.2 | 17.8 | 3.5 |
| 10 0 −4 | 1.9870 | 45.62 | 2 | 236.2 | 5.7 | 50.9 | 14.4 |
| 1 1 −5 | 1.9583 | 46.33 | 4 | 30.0 | 0.2 | 36.7 | 14.5 |
| 2 2 2 | 1.9535 | 46.45 | 4 | 52.8 | 0.5 | 41.2 | 18.2 |
| 6 2 −2 | 1.9480 | 46.59 | 4 | 131.5 | 3.4 | 72.2 | 55.7 |
| 6 2 −3 | 1.9462 | 46.63 | 4 | 59.8 | 0.7 | 47.5 | 24.1 |
| 9 1 −5 | 1.9444 | 46.68 | 4 | 47.6 | 0.4 | 45.8 | 22.3 |
| 5 1 −6 | 1.9438 | 46.69 | 4 | 380.6 | 27.9 | 97.0 | 100.0 |
| 7 1 −6 | 1.9398 | 46.80 | 4 | 175.0 | 5.9 | 49.4 | 25.8 |
| 4 2 −4 | 1.9347 | 46.92 | 4 | 394.5 | 29.7 | 68.6 | 49.6 |
| 8 0 0 | 1.9114 | 47.53 | 2 | 401.1 | 14.9 | 110.7 | 63.2 |
| 5 1 2 | 1.9067 | 47.66 | 4 | 381.7 | 26.8 | 68.9 | 48.7 |
| 9 1 −2 | 1.8978 | 47.90 | 4 | 384.9 | 27.0 | 67.4 | 46.3 |
| 4 2 1 | 1.8811 | 48.35 | 4 | 2.0 | 0.0 | 15.1 | 2.3 |
| 2 2 −4 | 1.8781 | 48.43 | 4 | 54.9 | 0.5 | 29.0 | 8.4 |
| 6 2 −1 | 1.8780 | 48.43 | 4 | 39.2 | 0.3 | 18.1 | 3.3 |
| 2 0 −6 | 1.8745 | 48.53 | 2 | 123.5 | 1.3 | 39.7 | 7.9 |
| 6 2 −4 | 1.8732 | 48.56 | 4 | 119.0 | 2.5 | 10.1 | 1.0 |
| 10 0 −6 | 1.8599 | 48.93 | 2 | 176.4 | 2.7 | 71.2 | 24.9 |
| 3 1 −6 | 1.8326 | 49.71 | 4 | 222.7 | 8.3 | 20.6 | 4.0 |
| 10 0 −2 | 1.8273 | 49.86 | 2 | 112.9 | 1.1 | 47.4 | 10.7 |
| 9 1 −6 | 1.8224 | 50.01 | 4 | 345.0 | 19.6 | 53.8 | 27.4 |
| 7 1 1 | 1.7635 | 51.80 | 4 | 44.4 | 0.3 | 16.2 | 2.3 |
| 6 2 0 | 1.7567 | 52.02 | 4 | 164.7 | 4.1 | 41.6 | 15.3 |
| 6 2 −5 | 1.7501 | 52.23 | 4 | 47.3 | 0.3 | 21.0 | 3.9 |
| 2 2 3 | 1.7402 | 52.55 | 4 | 34.6 | 0.2 | 29.4 | 7.5 |
| 8 2 −3 | 1.7329 | 52.78 | 4 | 37.0 | 0.2 | 29.9 | 7.7 |
| 0 2 4 | 1.7301 | 52.88 | 4 | 401.0 | 23.4 | 80.8 | 56.4 |
| 8 2 −4 | 1.7224 | 53.13 | 4 | 336.7 | 16.3 | 69.3 | 41.1 |
| 7 1 −7 | 1.7155 | 53.36 | 4 | 42.8 | 0.3 | 18.7 | 3.0 |
| 1 1 5 | 1.7016 | 53.83 | 4 | 22.6 | 0.1 | 19.5 | 3.2 |
| 3 1 4 | 1.6987 | 53.93 | 4 | 22.5 | 0.1 | 23.6 | 4.7 |
| 4 2 2 | 1.6971 | 53.99 | 4 | 56.5 | 0.4 | 23.3 | 4.5 |
| 8 2 −2 | 1.6917 | 54.17 | 4 | 84.9 | 1.0 | 17.3 | 2.5 |
| 11 1 −4 | 1.6860 | 54.37 | 4 | 141.7 | 2.7 | 11.0 | 1.0 |
| 2 2 −5 | 1.6693 | 54.96 | 4 | 40.2 | 0.2 | 22.7 | 4.2 |
| 1 1 −6 | 1.6551 | 55.47 | 4 | 265.4 | 9.2 | 48.2 | 18.6 |
| 4 0 4 | 1.6489 | 55.70 | 2 | 407.3 | 10.7 | 107.9 | 46.2 |
| 5 1 3 | 1.6471 | 55.77 | 4 | 17.0 | 0.0 | 28.3 | 6.3 |
| 0 0 6 | 1.6461 | 55.80 | 2 | 49.7 | 0.2 | 25.4 | 2.5 |
| 11 1 −6 | 1.6425 | 55.93 | 4 | 59.1 | 0.4 | 25.8 | 5.3 |
| 11 1 −3 | 1.6372 | 56.13 | 4 | 61.4 | 0.5 | 19.1 | 2.9 |
| 12 0 −4 | 1.6357 | 56.19 | 2 | 247.1 | 3.9 | 38.7 | 5.9 |
| 12 0 −6 | 1.6314 | 56.35 | 2 | 148.7 | 1.4 | 27.3 | 2.9 |
| 8 0 −8 | 1.6048 | 57.37 | 2 | 315.7 | 6.0 | 62.8 | 14.9 |
| 6 2 −6 | 1.6044 | 57.39 | 4 | 79.7 | 0.8 | 18.0 | 2.5 |
| 9 1 0 | 1.6034 | 57.42 | 4 | 31.0 | 0.1 | 17.2 | 2.2 |
| 4 2 −6 | 1.5724 | 58.67 | 4 | 71.1 | 0.6 | 25.0 | 4.6 |
| 3 1 −7 | 1.5701 | 58.76 | 4 | 38.5 | 0.2 | 25.6 | 4.8 |
| 1 3 1 | 1.5701 | 58.76 | 4 | 34.4 | 0.1 | 26.7 | 5.2 |
| 8 2 −6 | 1.5680 | 58.85 | 4 | 109.9 | 1.4 | 32.3 | 7.6 |
| 11 1 −7 | 1.5601 | 59.17 | 4 | 52.2 | 0.3 | 21.7 | 3.4 |
| 1 3 −2 | 1.5598 | 59.19 | 4 | 235.9 | 6.3 | 12.0 | 1.0 |
| 3 3 −2 | 1.5591 | 59.22 | 4 | 206.5 | 4.8 | 36.0 | 9.4 |
| 2 2 4 | 1.5451 | 59.81 | 4 | 87.8 | 0.8 | 35.8 | 9.1 |
| 3 3 0 | 1.5409 | 59.99 | 4 | 53.6 | 0.3 | 19.0 | 2.6 |
| 10 2 −4 | 1.5369 | 60.16 | 4 | 202.2 | 4.4 | 48.1 | 16.3 |
| 10 2 −5 | 1.5232 | 60.76 | 4 | 55.7 | 0.3 | 22.5 | 3.5 |
| 4 2 3 | 1.5209 | 60.86 | 4 | 11.3 | 0.0 | 22.5 | 3.5 |
| 7 1 −8 | 1.5173 | 61.02 | 4 | 171.1 | 3.1 | 42.4 | 12.4 |
| 3 3 −3 | 1.5122 | 61.24 | 4 | 54.0 | 0.3 | 30.6 | 6.4 |
| 8 2 0 | 1.5011 | 61.75 | 4 | 286.9 | 8.4 | 33.6 | 7.7 |
| 1 3 2 | 1.4993 | 61.83 | 4 | 286.6 | 8.4 | 65.5 | 29.0 |
| 5 3 −2 | 1.4974 | 61.92 | 4 | 289.4 | 8.5 | 33.5 | 7.6 |
| 8 0 2 | 1.4905 | 62.23 | 2 | 91.4 | 0.4 | 54.1 | 9.8 |
| 4 0 −8 | 1.4846 | 62.51 | 2 | 328.5 | 5.4 | 49.5 | 8.2 |
| 3 3 1 | 1.4796 | 62.75 | 4 | 49.3 | 0.2 | 30.1 | 6.0 |
| 5 3 −1 | 1.4784 | 62.81 | 4 | 49.1 | 0.2 | 34.3 | 7.8 |
| 10 2 −6 | 1.4758 | 62.93 | 4 | 80.4 | 0.6 | 21.1 | 2.9 |
| 12 0 −8 | 1.4749 | 62.97 | 2 | 219.4 | 2.4 | 26.5 | 2.3 |
| 3 1 5 | 1.4677 | 63.31 | 4 | 26.4 | 0.1 | 18.8 | 2.3 |
| 6 2 2 | 1.4640 | 63.49 | 4 | 8.3 | 0.0 | 18.7 | 2.3 |
| 1 1 6 | 1.4640 | 63.49 | 4 | 276.6 | 7.4 | 38.7 | 9.8 |
| 11 1 −8 | 1.4563 | 63.87 | 4 | 199.0 | 3.8 | 48.6 | 15.2 |
| 13 1 −6 | 1.4518 | 64.09 | 4 | 311.2 | 9.1 | 67.1 | 28.9 |
| 9 1 1 | 1.4504 | 64.16 | 4 | 24.9 | 0.1 | 35.2 | 8.0 |
| 13 1 −4 | 1.4295 | 65.21 | 4 | 67.9 | 0.4 | 47.3 | 14.0 |
| 5 3 0 | 1.4292 | 65.23 | 4 | 33.8 | 0.1 | 22.0 | 3.0 |
| 1 1 −7 | 1.4288 | 65.25 | 4 | 23.9 | 0.1 | 21.1 | 2.8 |
| 13 1 −7 | 1.4175 | 65.83 | 4 | 42.5 | 0.2 | 50.1 | 15.5 |
| 4 2 −7 | 1.4087 | 66.30 | 4 | 30.5 | 0.1 | 24.5 | 3.7 |
| 1 3 3 | 1.4078 | 66.35 | 4 | 41.0 | 0.1 | 21.0 | 2.7 |
| 7 3 −3 | 1.4047 | 66.51 | 4 | 57.3 | 0.3 | 32.2 | 6.3 |
| 3 3 2 | 1.3963 | 66.97 | 4 | 187.8 | 3.0 | 42.5 | 10.9 |
| 7 3 −4 | 1.3876 | 67.44 | 4 | 109.5 | 1.0 | 20.8 | 2.6 |
| 6 0 4 | 1.3854 | 67.56 | 2 | 156.0 | 1.0 | 32.8 | 3.2 |
| 8 2 1 | 1.3844 | 67.61 | 4 | 14.1 | 0.0 | 29.3 | 5.1 |
| 10 2 −1 | 1.3822 | 67.74 | 4 | 43.9 | 0.2 | 32.0 | 6.1 |
| 13 1 −3 | 1.3767 | 68.05 | 4 | 43.8 | 0.2 | 44.4 | 11.7 |
| 2 2 5 | 1.3761 | 68.08 | 4 | 11.3 | 0.0 | 21.9 | 2.8 |
| 14 0 −4 | 1.3756 | 68.11 | 2 | 226.7 | 2.1 | 39.2 | 4.5 |
| 3 1 −8 | 1.3684 | 68.51 | 4 | 117.3 | 1.1 | 25.8 | 3.9 |
| 5 3 −5 | 1.3680 | 68.54 | 4 | 38.9 | 0.1 | 73.9 | 31.9 |
| 2 0 −8 | 1.3636 | 68.79 | 2 | 43.1 | 0.1 | 67.6 | 13.3 |
| 4 2 4 | 1.3635 | 68.80 | 4 | 286.7 | 6.7 | 9.2 | 0.5 |
| 13 1 −8 | 1.3590 | 69.06 | 4 | 11.6 | 0.0 | 19.8 | 2.3 |
| 7 3 −1 | 1.3567 | 69.19 | 4 | 21.9 | 0.0 | 28.9 | 4.8 |
| 12 2 −4 | 1.3560 | 69.23 | 4 | 216.2 | 3.7 | 32.6 | 6.1 |
| 14 0 −8 | 1.3524 | 69.44 | 2 | 207.7 | 1.7 | 49.9 | 7.1 |
| 3 3 −5 | 1.3477 | 69.72 | 4 | 6.3 | 0.0 | 18.9 | 2.0 |
| 7 3 −5 | 1.3455 | 69.85 | 4 | 33.7 | 0.1 | 35.9 | 7.4 |
| 11 1 −9 | 1.3451 | 69.88 | 4 | 33.1 | 0.1 | 32.5 | 6.0 |

## Limits

As a test, six supercells were drawn from the harmonic phonons' own distribution of displacements, with zero-point motion. This is the rms force that the harmonic constants miss in them, as a share of the whole, at the first of 100, 300 and 600 K where it passes 40%. The test's supercell is smaller than the phonons', and has harmonic constants of its own. A large share need not shift an element's mean frequency much.

| T (K) | All atoms of S42 | F | Pr | Tb | Hf |
| --- | --- | --- | --- | --- | --- |
| 600 | 35% | 35% | 40% | 38% | 33% |

Texture, absorption, anomalous scattering and diffuse scattering are left out. For Pr in S42 40% of the rms force isn't harmonic at 600 K, so that element's motion is rough from there. No separate long-range electric term is added to the phonons, so the splitting of longitudinal from transverse optical modes is missing at Γ and rough near it.
